# Phonon polaritons: Cs2KZn6H12Au3N6O30, polymorph F1

The nominal charges in Cs2KZn6H12Au3N6O30 are Cs +1, K +1, Zn +2, H +1, Au +1, N +5 and O -2.

## Ordering F1-1 (P1)

It stands for 94% of the polymorph at 300 K. Its modes are its own, so what follows isn't averaged with other orderings.

The modes are from r²SCAN+rVV10, and the response to a field from r²SCAN, in our DFT code.

Light and a polar vibration of the same frequency mix into a phonon polariton. Its wave vector is k = 2πν√ε(ν), where ε(ν) is ε∞ plus each mode's S/(ν₀² − ν²). The strengths S follow from the Born charges and the modes, and are printed in the log of the infrared spectrum.

With ε∞ of 2.773, 2.866 and 2.577 along x, y and z, and without damping, these give the following. A dash marks a negative permittivity, at which no wave travels. Only the diagonal is used, which is approximate in a crystal of this low symmetry.

| cm⁻¹ | ε xx | ε yy | ε zz | k/2π along x, y, z's fields (cm⁻¹) |
| --- | --- | --- | --- | --- |
| 60.4 | -13.09 | 4.69 | 4.52 | – 131 128 |
| 120.4 | 12.39 | -49.70 | -26.96 | 424 – – |
| 180.4 | -370.60 | 3.26 | -53.69 | – 325 – |
| 240.4 | 4.04 | 2.88 | 2.94 | 483 408 412 |
| 300.4 | 3.22 | 5.27 | 3.76 | 539 690 583 |
| 360.4 | 2.99 | 7.42 | 2.88 | 623 981 612 |
| 420.4 | 3.08 | 5.41 | 3.05 | 737 978 735 |
| 480.4 | 3.21 | 3.19 | 2.67 | 861 858 785 |
| 540.4 | 1.35 | 2.80 | 2.13 | 628 904 789 |
| 600.4 | 2.61 | 2.32 | 2.48 | 970 915 945 |
| 660.4 | 2.99 | 2.28 | 2.76 | 1142 997 1096 |
| 720.4 | 2.96 | 2.98 | 2.43 | 1239 1243 1124 |
| 780.4 | 3.70 | 3.17 | 2.79 | 1500 1388 1303 |
| 840.4 | 3.26 | 2.78 | 2.79 | 1517 1400 1403 |
| 900.4 | 2.39 | 1.21 | 2.78 | 1392 991 1500 |
| 960.4 | 2.91 | 2.67 | 3.59 | 1637 1570 1821 |
| 1020.4 | 2.74 | 34.72 | 33.45 | 1688 6012 5902 |
| 1080.4 | 2.35 | 1.75 | 1.97 | 1656 1430 1515 |
| 1140.4 | 2.74 | 2.84 | 2.48 | 1889 1921 1796 |
| 1200.4 | 2.95 | 3.21 | 2.91 | 2061 2150 2046 |
| 1260.4 | 3.21 | 3.74 | 3.27 | 2260 2437 2278 |
| 1320.4 | -1.09 | -11.31 | -9.95 | – – – |
| 1380.4 | 2.56 | 1.78 | 1.76 | 2208 1842 1833 |
| 1440.4 | 2.98 | 6.26 | 2.97 | 2487 3604 2482 |
| 1500.4 | 0.16 | 1.64 | -2.60 | 603 1922 – |
| 1560.4 | 2.20 | 2.26 | 1.89 | 2317 2347 2143 |
| 1620.4 | 2.41 | 2.44 | 2.16 | 2516 2531 2380 |
| 1680.4 | 2.47 | 2.50 | 2.27 | 2642 2655 2533 |
| 1740.4 | 2.54 | 2.56 | 2.34 | 2772 2787 2664 |
| 1800.4 | 2.58 | 2.61 | 2.39 | 2891 2909 2784 |
| 1860.4 | 2.61 | 2.65 | 2.43 | 3006 3027 2898 |
| 1920.4 | 2.64 | 2.67 | 2.45 | 3118 3141 3009 |
| 1980.4 | 2.66 | 2.70 | 2.48 | 3228 3253 3117 |
| 2040.4 | 2.67 | 2.72 | 2.50 | 3337 3364 3224 |
| 2100.4 | 2.69 | 2.74 | 2.51 | 3445 3474 3330 |
| 2160.4 | 2.70 | 2.75 | 2.53 | 3552 3583 3435 |
| 2220.4 | 2.72 | 2.76 | 2.54 | 3659 3691 3540 |
| 2280.4 | 2.73 | 2.78 | 2.55 | 3766 3800 3644 |
| 2340.4 | 2.74 | 2.79 | 2.57 | 3873 3908 3749 |
| 2400.4 | 2.75 | 2.80 | 2.58 | 3981 4016 3855 |
| 2460.4 | 2.76 | 2.81 | 2.59 | 4088 4124 3960 |
| 2520.4 | 2.77 | 2.82 | 2.60 | 4197 4233 4067 |
| 2580.4 | 2.79 | 2.83 | 2.62 | 4306 4343 4176 |
| 2640.4 | 2.80 | 2.85 | 2.64 | 4417 4454 4286 |
| 2700.4 | 2.82 | 2.86 | 2.65 | 4531 4568 4400 |
| 2760.4 | 2.84 | 2.88 | 2.68 | 4648 4685 4519 |
| 2820.4 | 2.86 | 2.91 | 2.72 | 4772 4810 4648 |
| 2880.4 | 2.90 | 2.96 | 2.77 | 4909 4953 4798 |
| 2940.4 | 2.98 | 3.07 | 2.91 | 5079 5154 5014 |
| 3000.4 | 3.27 | 4.02 | 3.90 | 5426 6017 5929 |
| 3060.4 | 9.80 | 2.46 | 2.90 | 9582 4802 5215 |
| 3120.4 | 2.43 | 2.66 | 2.52 | 4867 5091 4953 |
| 3180.4 | 2.67 | 2.74 | 2.71 | 5195 5266 5231 |
| 3240.4 | 2.87 | 2.81 | 3.20 | 5490 5433 5793 |
| 3300.4 | 2.61 | 2.77 | 2.16 | 5331 5494 4848 |
| 3360.4 | 2.78 | 2.76 | 2.06 | 5604 5586 4818 |
| 3420.4 | 3.08 | 2.86 | 2.46 | 6002 5785 5369 |
| 3480.4 | 2.38 | 2.84 | 2.68 | 5371 5860 5701 |
| 3540.4 | 2.97 | 3.47 | 50.94 | 6104 6595 25268 |
| 3600.4 | 2.52 | 2.70 | 2.09 | 5712 5917 5199 |
| 3660.4 | 2.76 | 2.84 | 2.16 | 6079 6164 5383 |
| 3720.4 | 2.54 | 2.76 | 2.35 | 5931 6180 5699 |
| 3780.4 | 2.59 | 2.74 | 2.37 | 6089 6263 5815 |
| 3840.4 | 2.63 | 2.77 | 2.40 | 6224 6388 5955 |
| 3900.4 | 2.65 | 2.78 | 2.43 | 6345 6502 6077 |
| 3960.4 | 2.66 | 2.79 | 2.44 | 6459 6612 6192 |
| 4020.4 | 2.67 | 2.79 | 2.46 | 6570 6719 6302 |
| 4080.4 | 2.68 | 2.80 | 2.47 | 6679 6826 6410 |
| 4140.4 | 2.69 | 2.80 | 2.48 | 6786 6931 6515 |
| 4200.4 | 2.69 | 2.81 | 2.48 | 6892 7036 6620 |
| 4260.4 | 2.70 | 2.81 | 2.49 | 6997 7141 6722 |
| 4320.4 | 2.70 | 2.81 | 2.50 | 7101 7245 6824 |
| 4380.4 | 2.71 | 2.81 | 2.50 | 7205 7349 6926 |
| 4440.4 | 2.71 | 2.82 | 2.50 | 7308 7452 7027 |
| 4500.4 | 2.71 | 2.82 | 2.51 | 7411 7556 7127 |
| 4560.4 | 2.71 | 2.82 | 2.51 | 7514 7659 7227 |
| 4620.4 | 2.72 | 2.82 | 2.51 | 7617 7762 7327 |

Where some of the whole tensor's principal values are negative and others positive the crystal is hyperbolic, and guides light on cones. These are the ranges over which the number of negative values stays the same, leaving out those narrower than 3 cm⁻¹:

| From (cm⁻¹) | To (cm⁻¹) | Signs |
| --- | --- | --- |
| 111 | 123 | one principal value negative |
| 155 | 159 | one principal value negative |
| 312 | 318 | one principal value negative |
| 335 | 341 | one principal value negative |
| 365 | 368 | one principal value negative |
| 401 | 406 | one principal value negative |
| 408 | 411 | one principal value negative |
| 433 | 436 | one principal value negative |
| 438 | 445 | one principal value negative |
| 509 | 512 | one principal value negative |
| 513 | 516 | one principal value negative |
| 527 | 531 | one principal value negative |
| 536 | 543 | one principal value negative |
| 558 | 564 | one principal value negative |
| 643 | 649 | one principal value negative |
| 804 | 808 | one principal value negative |
| 812 | 818 | one principal value negative |
| 948 | 952 | one principal value negative |
| 967 | 971 | one principal value negative |
| 1320 | 1324 | two negative |
| 1324 | 1327 | one principal value negative |
| 1345 | 1348 | one principal value negative |
| 1358 | 1365 | two negative |
| 1366 | 1373 | one principal value negative |
| 1412 | 1421 | one principal value negative |
| 1431 | 1436 | one principal value negative |
| 1443 | 1452 | one principal value negative |
| 1459 | 1463 | one principal value negative |
| 1492 | 1495 | one principal value negative |
| 1499 | 1507 | one principal value negative |
| 3017 | 3029 | one principal value negative |
| 3064 | 3071 | one principal value negative |
| 3269 | 3277 | one principal value negative |
| 3454 | 3458 | one principal value negative |
| 3559 | 3562 | one principal value negative |

A flat face binds a surface polariton near where ε rises through −1, and a small sphere resonates where it rises through −2. Taking each axis as if it were isotropic, and leaving out crossings that lie within 1 cm⁻¹ of a mode with strength along that axis:

| Axis | ε = −1 (cm⁻¹) | ε = −2 (cm⁻¹) |
| --- | --- | --- |
| x | 74, 123, 125, 161, 166, 213, 249, 279, 299, 339, 403, 408, 435, 510, 516, 529, 537, 805, 817, 849, 861, 941, 1318, 1360, 1416, 1460, 1493, 1499, 3069, 3270, 3457, 3560 | 74, 125, 161, 165, 213, 249, 338, 402, 408, 435, 510, 515, 529, 536, 805, 816, 849, 940, 1359, 1415, 1460, 1493, 1498, 3068, 3270, 3456, 3559 |
| y | 161, 232, 299, 303, 323, 367, 402, 409, 435, 515, 561, 592, 646, 755, 800, 805, 950, 990, 1324, 1346, 1363, 1415, 1448, 1493, 3021 | 232, 299, 303, 367, 409, 434, 514, 561, 592, 643, 646, 755, 800, 950, 989, 1323, 1346, 1361, 1414, 1446, 3020 |
| z | 51, 119, 125, 148, 153, 157, 161, 165, 213, 315, 375, 439, 442, 538, 560, 646, 672, 968, 1323, 1364, 1413, 1432, 1460, 1493, 1503, 3021, 3274, 3344, 3543, 3559, 3579 | 50, 148, 156, 314, 439, 537, 968, 1322, 1362, 1431, 1501, 3020, 3273, 3343, 3542, 3559 |

With a break of under 0.5 cm⁻¹ taken as none, the widest band in which ε is under −1 is 3063.4–3069.0 cm⁻¹ along x, 1355.7–1362.6 cm⁻¹ along y and 1496.1–1503.0 cm⁻¹ along z. Such a band can end within 1 cm⁻¹ of a mode, and so at a crossing that the table leaves out.

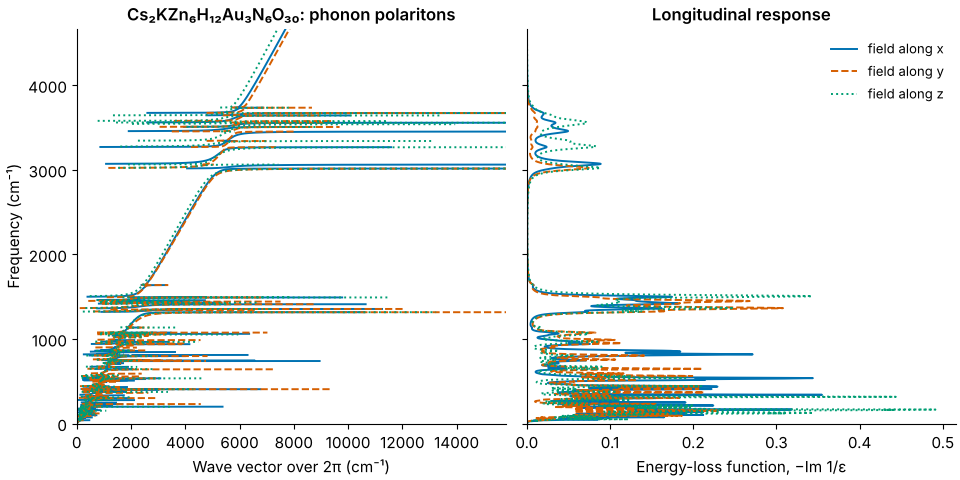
Left: the dispersion of light in ordering F1-1 (P1), without damping, for a field along each Cartesian axis. No wave travels where a curve is missing. Right: the energy-loss function with the assumed widths, which peaks at the longitudinal frequencies.

The widest ranges over which it is hyperbolic without a break, on a grid with steps of 0.78 cm⁻¹, are 1356–1373, 1492–1507 and 3017–3029 cm⁻¹.
